# The vibrations of KRbTlP3O9

The nominal charges in KRbTlP3O9 are K +1, Rb +1, Tl +1, P +5 and O -2. These are the harmonic vibrations of its low states, in a learned interatomic potential.

## S1, at 0.0 meV/atom

Harmonic phonons, in a supercell of 120 atoms: the mean frequency is 13.59 THz and the highest 39.58 THz.
This small supercell only interpolates most wave vectors, so imaginary modes in it are weak evidence of instability. They came out at q = (0.5, 0, 0), 1.35i THz (its cell is too large to follow); q = (0, 0.5, 0), 1.23i THz (its cell is too large to follow); q = (0, 0.5, 0.5), 1.19i THz (its cell is too large to follow); q = (0.5, 0, 0.5), 0.99i THz (its cell is too large to follow).
On the mesh, 0.9% of the modes came out below 0.3i THz. Imaginary modes count as real in what follows.
The zero-point energy is 84.4 meV/atom. The vibrational free energy is 44.5 meV/atom at 300 K and -182.6 at 900 K, with entropies of 2.85 and 5.58 k per atom.

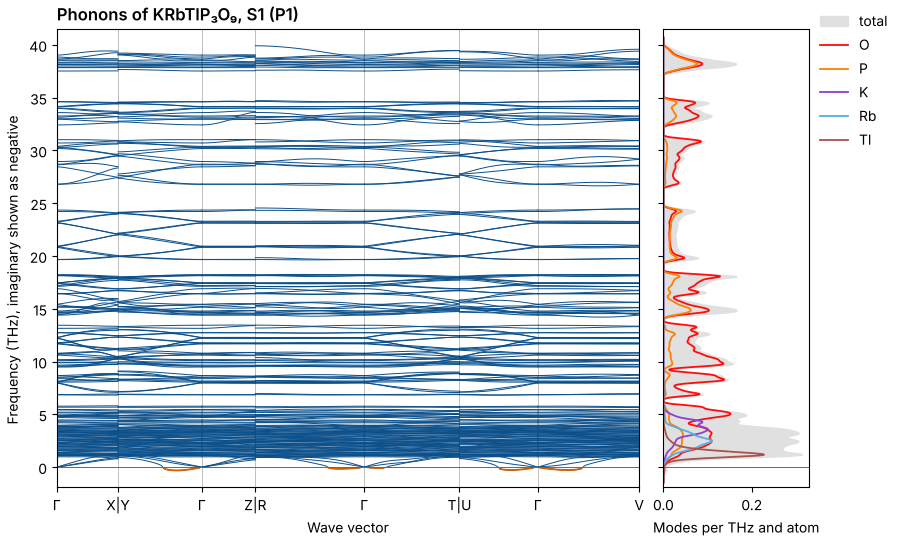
The phonon dispersion of S1, the lowest state, and its density of states by element, from finite displacements in a supercell of 480 atoms in the learned potential, with no splitting of longitudinal and transverse optical modes at Γ. A branch dips to 0.31i THz, but only where it is interpolated: at the wave vectors that the supercell holds, none is imaginary. The search's smaller supercell had given 1.35i THz at q = (0.5, 0, 0), which this one doesn't bear out. The top tenth of the frequency range, which ends near 39.9 THz, is 54% O and 46% P by kinetic energy, and the lowest 15% of the modes are 43% Tl, 23% O and 19% Rb.

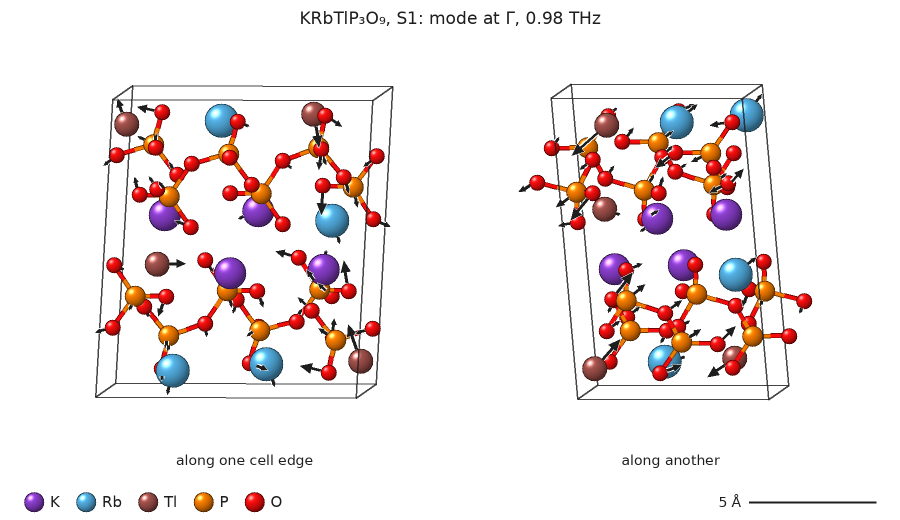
The lowest optical mode at Γ, in S1: 0.98 THz (33 cm⁻¹). By kinetic energy it is 75% Tl and 14% O. The arrows give the atoms' displacements, much enlarged and seen along two edges of the cell. Those under 15% of the largest are left out.

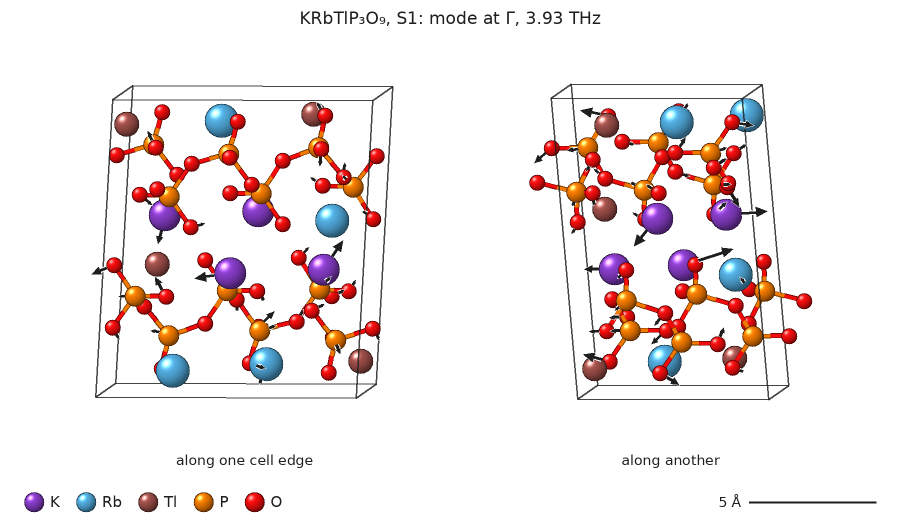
The mode at Γ in which K carries most of the motion, in S1: 3.93 THz (131 cm⁻¹). By kinetic energy it is 56% K and 30% O. The arrows give the atoms' displacements, much enlarged and seen along two edges of the cell. Those under 15% of the largest are left out.

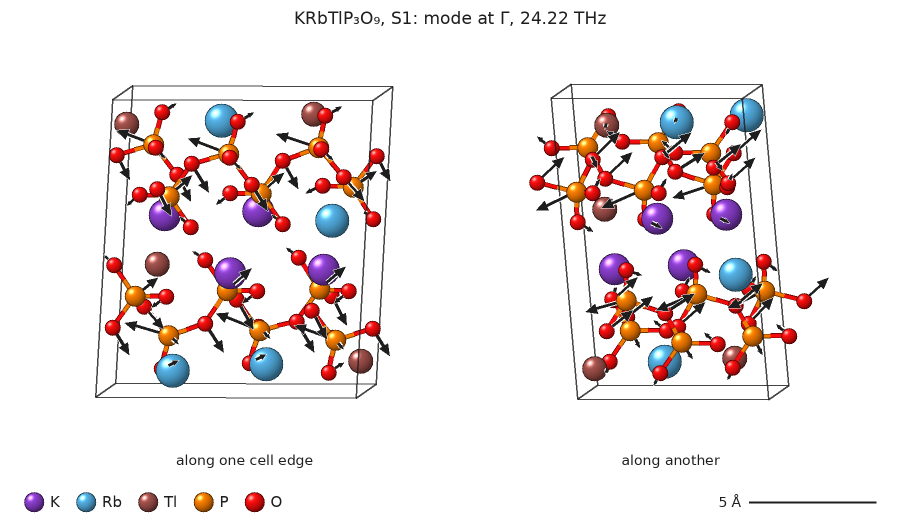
The mode at Γ in which P carries most of the motion, in S1: 24.22 THz (808 cm⁻¹). By kinetic energy it is 61% P and 39% O. The arrows give the atoms' displacements, much enlarged and seen along two edges of the cell. Those under 15% of the largest are left out.

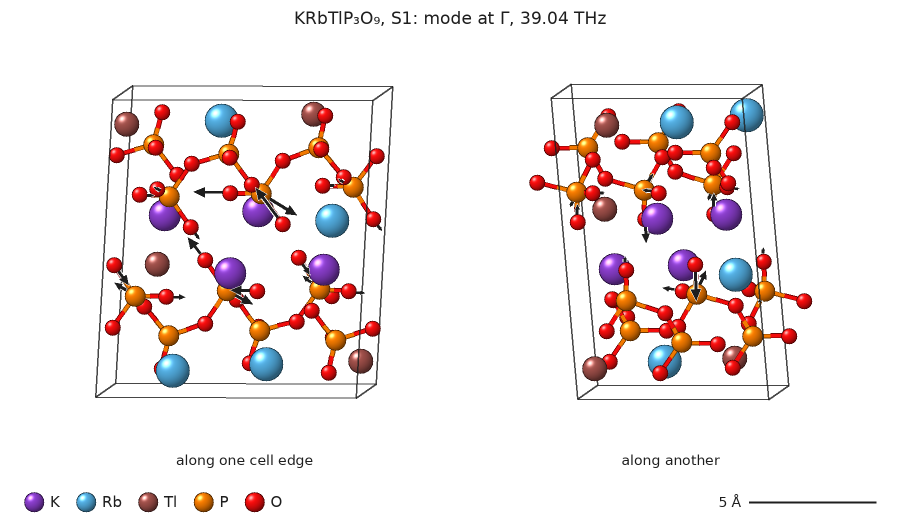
The highest mode at Γ, in S1: 39.04 THz (1302 cm⁻¹). By kinetic energy it is 53% O and 47% P. The arrows give the atoms' displacements, much enlarged and seen along two edges of the cell. Those under 15% of the largest are left out.
